# Inelastic neutron scattering: Sr3V5F26, polymorph S7

The nominal charges in Sr3V5F26 are Sr +2, V +4 and F -1.

The phonons here are calculated in the learned interatomic potential that was used for the structure search.

A neutron that creates a phonon loses that phonon's energy, so the scattering at each momentum transfer Q maps the spectrum. For one mode of angular frequency ω and eigenvector e, the strength is |Σ b·exp(−Q·U·Q/2)·(Q·e)/√m|²·(n + 1)·ħ/(2ω). Σ runs over the primitive cell's N atoms, b is the natural element's coherent scattering length in pymatgen's table, U the atom's mean square displacement, m its mass and n the mode's occupation. The dynamical matrix is taken at Q with the atoms' positions in its phases, so e already holds the phase factor through which the atoms interfere. S(Q, E) is the sum of the strengths in an energy bin, averaged over the directions of Q, and divided by N and by the bin's width. Modes under 0.1 THz are left out.

## Polymorph S7

The phonons are the learned potential's, from a supercell of 408 atoms. In each of 40 shells of Q, 0.25 1/Å thick, 100 vectors were drawn at random. The table gives S(Q, E) in thousandths of fm² per meV and atom, averaged over ranges of Q in 1/Å. Empty rows are skipped. Below the optical modes the scattering comes from few of the vectors, and is the least sure. Warming fills the low modes, but its thermal factor also weakens every one-phonon line, so the warm spectrum can lie under the cold one at high energies.

| Energy (meV) | 20 K, Q 0 to 2 | 20 K, Q 2 to 4 | 20 K, Q 4 to 6 | 20 K, Q 6 to 8 | 20 K, Q 8 to 10 | 300 K, Q 2 to 10 |
| --- | --- | --- | --- | --- | --- | --- |
| 0.0 to 2.6 | 1.5 | 51.4 | 106.2 | 205.1 | 268.7 | 460.1 |
| 2.6 to 5.3 | 2.0 | 58.9 | 123.7 | 200.7 | 286.9 | 298.4 |
| 5.3 to 7.9 | 2.0 | 58.1 | 131.4 | 205.7 | 286.1 | 214.2 |
| 7.9 to 10.6 | 2.3 | 53.4 | 125.7 | 198.2 | 271.8 | 162.8 |
| 10.6 to 13.2 | 2.2 | 42.4 | 99.2 | 159.2 | 218.8 | 110.0 |
| 13.2 to 15.8 | 2.3 | 35.0 | 83.7 | 137.5 | 187.1 | 80.1 |
| 15.8 to 18.5 | 2.3 | 29.5 | 73.1 | 117.6 | 160.5 | 62.0 |
| 18.5 to 21.1 | 2.2 | 25.1 | 58.9 | 101.1 | 138.7 | 46.5 |
| 21.1 to 23.7 | 1.8 | 17.9 | 41.0 | 69.4 | 90.9 | 28.7 |
| 23.7 to 26.4 | 2.1 | 19.2 | 48.1 | 80.4 | 109.1 | 32.0 |
| 26.4 to 29.0 | 1.5 | 11.2 | 26.5 | 46.3 | 62.6 | 16.9 |
| 29.0 to 31.7 | 2.5 | 14.0 | 37.1 | 60.0 | 82.8 | 21.6 |
| 31.7 to 34.3 | 2.2 | 9.6 | 24.2 | 43.1 | 57.8 | 14.2 |
| 34.3 to 36.9 | 4.1 | 15.3 | 40.7 | 72.0 | 97.0 | 22.7 |
| 36.9 to 39.6 | 3.6 | 12.5 | 31.8 | 57.3 | 77.4 | 17.8 |
| 39.6 to 42.2 | 3.5 | 11.4 | 31.1 | 54.4 | 76.6 | 16.2 |
| 42.2 to 44.8 | 1.4 | 5.1 | 12.9 | 24.2 | 33.5 | 7.2 |
| 44.8 to 47.5 | 1.2 | 5.1 | 13.8 | 24.5 | 33.4 | 8.0 |
| 47.5 to 50.1 | 0.0 | 0.2 | 0.6 | 0.8 | 1.1 | 0.2 |
| 55.4 to 58.0 | 0.1 | 1.9 | 4.8 | 7.9 | 11.6 | 3.1 |
| 58.0 to 60.7 | 0.4 | 3.5 | 8.7 | 15.3 | 21.9 | 5.5 |
| 60.7 to 63.3 | 0.3 | 2.2 | 5.4 | 9.1 | 13.5 | 3.2 |
| 63.3 to 65.9 | 0.3 | 3.3 | 8.1 | 13.6 | 19.7 | 4.3 |
| 65.9 to 68.6 | 0.3 | 2.6 | 6.5 | 11.4 | 16.4 | 3.9 |
| 68.6 to 71.2 | 0.1 | 0.8 | 2.3 | 3.9 | 5.9 | 1.3 |
| 71.2 to 73.9 | 0.2 | 1.6 | 3.9 | 6.9 | 9.6 | 2.2 |
| 73.9 to 76.5 | 0.4 | 3.3 | 8.3 | 13.6 | 19.8 | 4.4 |
| 76.5 to 79.1 | 0.3 | 2.0 | 5.2 | 8.8 | 12.1 | 2.7 |
| 79.1 to 81.8 | 0.4 | 1.9 | 4.9 | 8.9 | 12.2 | 2.7 |
| 81.8 to 84.4 | 1.0 | 3.0 | 8.4 | 14.7 | 22.2 | 4.4 |
| 84.4 to 87.0 | 0.7 | 2.2 | 5.6 | 10.9 | 15.1 | 3.3 |
| 87.0 to 89.7 | 0.1 | 0.7 | 1.9 | 3.4 | 4.8 | 1.0 |
| 89.7 to 92.3 | 0.1 | 0.7 | 1.8 | 3.1 | 4.4 | 0.9 |
| 92.3 to 95.0 | 0.0 | 0.1 | 0.3 | 0.5 | 0.6 | 0.1 |
| 95.0 to 97.6 | 0.1 | 0.8 | 1.9 | 3.5 | 4.5 | 0.9 |
| 97.6 to 100.2 | 0.1 | 0.4 | 1.0 | 1.9 | 2.6 | 0.5 |
| 100.2 to 102.9 | 0.1 | 0.3 | 0.8 | 1.3 | 2.1 | 0.4 |

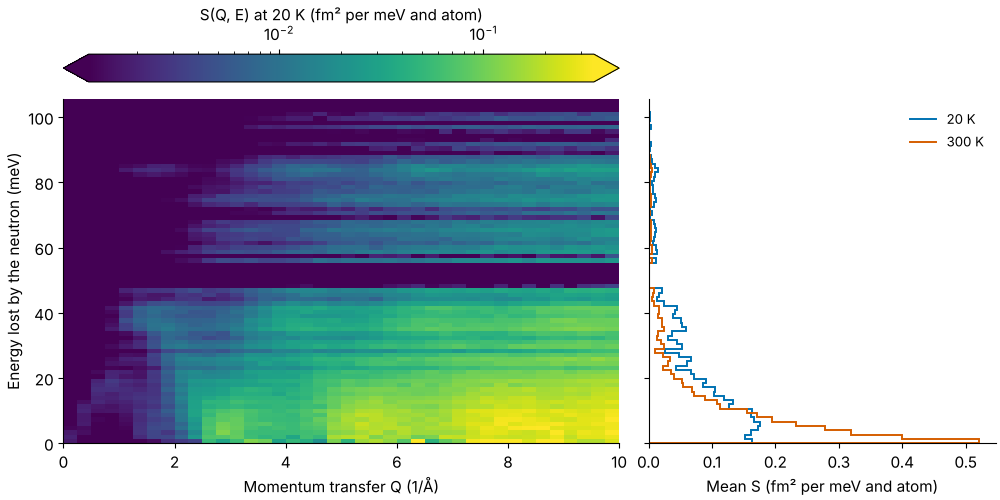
The coherent one-phonon scattering by a powder of S7 at 20 K (left, on a logarithmic scale), and its mean over Q from 2 to 10 1/Å at two temperatures (right). The speckle comes from sampling 100 vectors in each shell of Q.

These are the peaks of the mean spectrum at 20 K. A peak is a bin, 1.32 meV wide, that stands over three combined standard errors above the dip between it and any higher one. The search starts after the first bin that lies wholly above 0.1 THz, and at most the ten highest are listed. The spectrum is highest at 5.9 meV, with S = 0.1752 ±0.0037, but that bin doesn't pass this test, so the table omits it.

| Energy (meV) | THz | S (fm² per meV and atom) | Standard error of S over ten batches of directions |
| --- | --- | --- | --- |
| 12.5 | 3.03 | 0.1336 | ±0.0015 |
| 25.7 | 6.22 | 0.0676 | ±0.0009 |
| 29.7 | 7.18 | 0.0526 | ±0.0005 |
| 35.0 | 8.45 | 0.0598 | ±0.0007 |
| 41.5 | 10.05 | 0.0453 | ±0.0007 |
| 46.8 | 11.32 | 0.0217 | ±0.0002 |
| 58.7 | 14.19 | 0.0133 | ±0.0003 |
| 65.3 | 15.79 | 0.0124 | ±0.0001 |
| 74.5 | 18.02 | 0.0119 | ±0.0003 |
| 83.7 | 20.25 | 0.0143 | ±0.0002 |

## Limits

As a test, six supercells were drawn from the harmonic phonons' own distribution of displacements, with zero-point motion. This is the rms force that the harmonic constants miss in them, as a share of the whole, at the first of 100, 300 and 600 K where it passes 40%. A large share need not shift an element's mean frequency much.

| T (K) | All atoms of S7 | F | V | Sr |
| --- | --- | --- | --- | --- |
| 300 | 37% | 41% | 31% | 50% |
| 600 | 58% | 60% | 44% | 80% |

The bars cover the sampling alone. Incoherent scattering, absorption, scattering by several phonons and the modes' widths are left out, as is which Q and E an instrument can reach. With the force constants interpolated between the supercell's own wave vectors, S7 has imaginary modes down to 0.40i THz, which are left out of any sum that meets them. At q = (1/2, 1/2, 1/2) in the conventional cell's reciprocal axes, interpolation gives 0.40i THz, and a supercell that holds that wave vector gives 0.40i THz. So the structure may distort when cold, and values that hang on the lowest modes are unsure. In S7 58% of the rms force at 600 K isn't harmonic, so its values at that temperature and above are rough. For Sr in S7 50% of the rms force isn't harmonic at 300 K, so that element's motion is rough from there. No separate long-range electric term is added to the phonons, so the splitting of longitudinal from transverse optical modes is missing at Γ and rough near it. The potential has no spins, and magnetic scattering is left out.
